# The statistical mechanics of Ce2Zn3Te4F6

The nominal charges in Ce2Zn3Te4F6 are Ce +4, Zn +2, Te -2 and F -1. This works out the orderings within each of its polymorphs, which polymorph is lowest at each temperature, and whether it would split into other compounds. These energies come from a learned interatomic potential, not from DFT, and are for static structures at zero pressure. Heights are in meV per atom above the lowest state that the search found. A structure is given by its space group, its conventional cell in Å and degrees, and one atom of each site, with its Wyckoff position and fractional coordinates. Wave vectors and meshes refer to the primitive cell that was calculated, which isn't always the one printed. An atom's neighbours are those within 1.2 times the distance of its nearest, with each distance scaled by the two atoms' covalent radii, and any within the sum of those radii.

## Exchanges

The energy in eV to exchange two atoms and relax, from the cheapest to the dearest exchange tried:
In S1, in a cell of 60 atoms: F with Te, 1.96 to 4.15; Zn with Ce, 2.49 to 4.96.
In S2, in a cell of 60 atoms: F with Te, 2.00 to 4.27; Zn with Ce, 3.04 to 5.29.
In S3, in a cell of 60 atoms: F with Te, 2.31 to 4.29; Zn with Ce, 2.52 to 4.76.
In S4, in a cell of 60 atoms: F with Te, 1.50 to 3.42; Zn with Ce, 2.79 to 5.34.
In S5, in a cell of 60 atoms: F with Te, 2.00 to 4.42; Zn with Ce, 3.87 to 5.15.
In S6, in a cell of 60 atoms: F with Te, 2.08 to 4.41; Zn with Ce, 2.38 to 5.31.
In S7, in a cell of 60 atoms: F with Te, 1.45 to 4.05; Zn with Ce, 3.28 to 5.09.
In S8, in a cell of 60 atoms: F with Te, 1.39 to 3.49; Zn with Ce, 2.50 to 4.50.
In S9, in a cell of 60 atoms: F with Te, 1.91 to 3.83; Zn with Ce, 2.44 to 4.78.
In S10, in a cell of 60 atoms: F with Te, 1.83 to 3.88; Zn with Ce, 3.23 to 5.12.
In S11, in a cell of 60 atoms: F with Te, 2.09 to 3.47; Zn with Ce, 2.53 to 4.79.
In S12, in a cell of 60 atoms: F with Te, 2.23 to 4.04; Zn with Ce, 1.98 to 5.12.

## Competing phases

92 phases of these elements were relaxed in the same potential. They are known or predicted structures, some with an element swapped. The lowest mixture of them with the composition Ce2Zn3Te4F6, by shares of the atoms, with formation energies in eV per atom:
0.4000 of ZnTe (F-43m), -0.5913
0.0667 of Te (P3221), 0.0000
The mixture's formation energy is -2.5850 and that of the lowest state of Ce2Zn3Te4F6 is -2.4515 eV per atom, so the crystal lies 133.6 meV/atom above the mixture at 0 K, without zero-point energy. A competing phase that the list lacks would raise that height.

Other phases, with the space group that each started in, its formation energy in eV per atom and its height in meV per atom above that mixture's plane, which isn't unique, as the mixture has fewer phases than elements:
CeTe3 (Cmcm) -1.196, 0
ZnTe (P63mc) -0.590, +1
ZnTe (P63mc) -0.587, +4
Ce2Te5 (Cmcm) -1.344, +24
Ce2TeF4 (R-3m) -3.786, +24
CeTe2 (Pma2) -1.543, +52
CeTe2 (P4bm) -1.543, +52
CeTe2 (P4/nmm) -1.542, +54
Ce10Te19 (P42/n) -1.593, +57
Te (Pm-3m) 0.066, +66
CeTe5 (Pna21) -0.727, +70
CeTe5 (Pnma) -0.727, +70
CeTe2 (Immm) -1.484, +111
CeTeF (P4/nmm) -2.906, +114
Ce2Te3 (Pnma) -1.771, +143
Ce2Te5 (C2/m) -1.215, +152
Ce2Te3 (I-42d) -1.758, +156
Ce7Te12 (P-6) -1.592, +171
CeTe3 (P21/m) -1.019, +177
Ce3Te5 (Pnma) -1.603, +192
Ce2Te3 (Fddd) -1.669, +245
Ce5Te7 (C2/m) -1.716, +278
Ce3Te4 (I-43d) -1.762, +288
Ce5Te6 (C2/m) -1.728, +447
CeZnF6 (Fm-3m) -3.366, +587
ZnF2 (P42/mnm) -2.630, +615
ZnF2 (Pbcn) -2.628, +617
CeTe (Fm-3m) -1.706, +686
CeTe (P63/mmc) -1.654, +739
CeTe (P-6m2) -1.635, +758
Zn (P63/mmc) 0.000, +1183
Zn (R-3m) 0.007, +1190
Zn (Fm-3m) 0.026, +1209
CeZn13 (Fm-3c) -0.195, +1245
CeZn11 (I41/amd) -0.234, +1249
CeZn12 (I4/mmm) -0.201, +1259
CeZn11 (Pm-3m) -0.212, +1271
Ce4Te3 (I-43d) -1.463, +1272
Ce2Zn17 (R-3m) -0.269, +1292
Ce2Zn17 (P63/mmc) -0.268, +1294
TeF4 (P212121) -2.113, +1308
TeF4 (P212121) -2.092, +1329
Ce3Zn22 (I41/amd) -0.284, +1330
CeZn7 (Immm) -0.222, +1411
CeZn5 (P6/mmm) -0.307, +1476
CeZn5 (P63/mmc) -0.285, +1498
Ce13Zn58 (P63/mmc) -0.311, +1531
CeZn4 (Cmcm) -0.308, +1595
TeF6 (Pnma) -2.070, +1595
TeF6 (R-3) -2.070, +1595
TeF6 (C2/m) -2.069, +1596
CeZn4 (I4/mmm) -0.305, +1598
Ce3Zn11 (Immm) -0.325, +1629
Ce6Zn23 (Fm-3m) -0.293, +1635
Ce2Zn7 (P-3m1) -0.281, +1703
CeZn3 (Cmcm) -0.334, +1749
CeZn3 (Pnma) -0.334, +1749
CeZn3 (Fm-3m) -0.277, +1807
Ce3Zn8 (Immm) -0.301, +1864
CeZn2 (Imma) -0.349, +2034
CeZn2 (P6/mmm) -0.329, +2054
CeZn2 (Fd-3m) -0.319, +2064
Ce2Te (Pnma) -1.111, +2079
CeZn (Pm-3m) -0.285, +2699
CeZn (Pmma) -0.285, +2699
CeZn (C2/m) -0.250, +2734
Ce2Zn (I4/mcm) -0.155, +3430
Ce2Zn (C2/c) -0.133, +3451
Ce3Zn (Cmcm) -0.084, +3801
Ce3Zn (I4/mmm) -0.074, +3811
Ce5Zn (C2/m) -0.030, +4155
F2 (C2/c) 0.000, +4276
F2 (Cmce) 0.001, +4277
F2 (C2/m) 0.002, +4278
Ce (C2/m) 0.000, +4786
Ce (Fm-3m) 0.000, +4786
Ce (P63/mmc) 0.003, +4788

## The polymorphs against temperature

A polymorph is one ordered structure, or one framework with all its orderings, and states of nearly the same structure count as one. Its free energy is its static energy, with the free energy of its own orderings if it has any, plus harmonic vibrations, which for a framework are interpolated between those of up to three orderings. The symmetry copies of a framework's lowest ordering don't count as entropy in it. Polymorphs don't mix: at each temperature the crystal takes the one of lowest free energy. The harmonic estimate flatters floppy frameworks, above all when hot, and knows nothing of melting. Orderings are worked out for only a few frameworks at most, so any other polymorph has no entropy of mixing, and its free energy is an upper bound.

The polymorphs in order of free energy at 300 K, with the space group (at a tolerance of its own, so it can differ from the other tables') and the volume in Å³/atom of the lowest state, and the energy in meV per atom above the products: static, and then the free energy at 100, 300, 600 and 900 K:
S1, P21, 21.60: +133.6; +132.7, +132.3, +131.3, +130.3
S2, P1, 21.56: +139.6; +138.7, +138.0, +136.7, +135.4
S5, P1, 21.72: +141.0; +139.7, +138.7, +136.7, +134.6
S3, P1, 21.62: +140.3; +139.4, +138.7, +137.4, +136.0
S6, P1, 21.73: +141.1; +140.1, +139.4, +138.0, +136.6
S4, P1, 21.56: +141.0; +140.3, +139.9, +139.2, +138.3
S7, P1, 21.75: +142.1; +141.0, +140.0, +138.2, +136.4
S9, P1, 21.77: +143.8; +142.6, +141.8, +140.1, +138.4
S8, P1, 21.56: +143.5; +142.6, +142.0, +140.8, +139.6
S10, P1, 21.70: +144.2; +143.2, +142.4, +140.9, +139.3
S11, P1, 21.78: +145.0; +143.9, +142.7, +140.7, +138.6
S14, P1, 21.78: +145.7; +144.4, +143.2, +141.0, +138.7
S12, P1, 21.62: +145.2; +144.2, +143.5, +142.1, +140.6
S19, P1, 21.59: +146.6; +145.2, +143.9, +141.6, +139.2
S224, P-1, 21.42: +164.6; +162.6, +160.5, +156.8, +153.0

Would Ce2Zn3Te4F6 split into other compounds? At each temperature in K, its lowest polymorph, that polymorph's free energy in meV per atom above the products', so that it splits where this is positive, and the reaction:

The products are the lowest mixture of the competing phases at each temperature, as ordered harmonic solids or ideal gases at 1 bar. There are no liquids, so a temperature at which a gas appears is rough. They form no solid solutions, which flatters a hot crystal. Nothing here says how fast it would split.

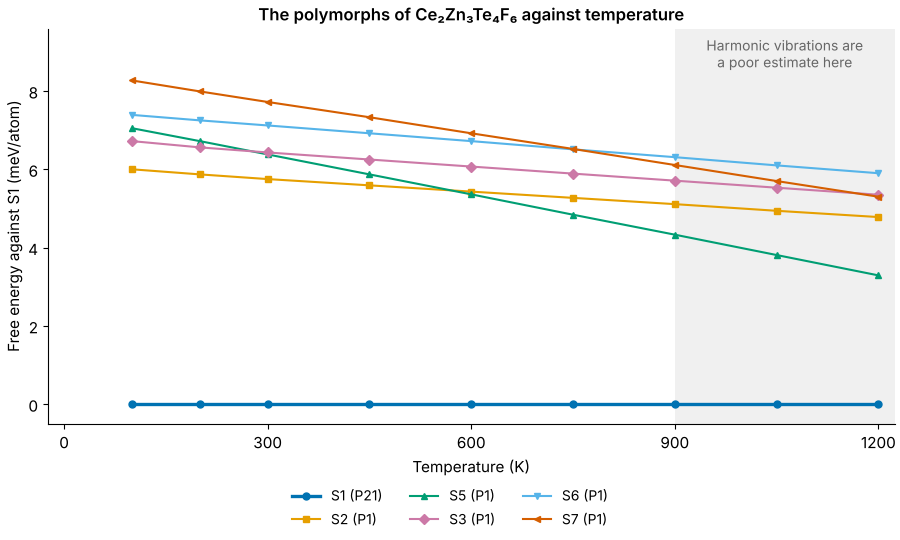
The free energies of the 6 polymorphs that come nearest to the lowest at some temperature up to 900 K, each with harmonic vibrations and any orderings of its own. The lowest is S1 from 100 to 900 K. The next is S2 at 300 K, 5.8 meV/atom higher, and S5 at 900 K, 4.3 meV/atom higher.

